# Powder patterns and thermal motion: Li18ScAlCrGa2FeP12, polymorph F1

DFT here is VASP in r²SCAN+rVV10.

The nominal charges in Li18ScAlCrGa2FeP12 are Li +1, Sc +3, Al +3, Cr +3, Ga +3, Fe +3 and P -3.

The phonons here are calculated in the learned interatomic potential that was used for the structure search.

A powder pattern is how a laboratory would recognise the phase. The lines' places follow from the cell by Bragg's law, λ = 2d sin θ, and their strengths from the structure factor F = Σ f·exp(−2π² g·U·g)·exp(2πi g·r), summed over the atoms. Here g is the reciprocal vector of length 1/d, r an atom's place, U its tensor of mean square displacements, and f its scattering strength. For X-rays f starts at the atomic number and falls with sin θ/λ, and for neutrons it's a fixed length, which doesn't grow with the atomic number. Both come from standard tables for neutral, natural atoms. The wavelength is set to λ = 1.5406 Å (copper Kα₁) throughout.

Polymorph F1's values are those of ordering F1-1 (C2, 36 atoms) alone. It stands for 100% of the weight at 300 K, which is its own and that of any other orderings that weren't calculated and are assigned to it. It is periodic, so disorder among the sites isn't included.

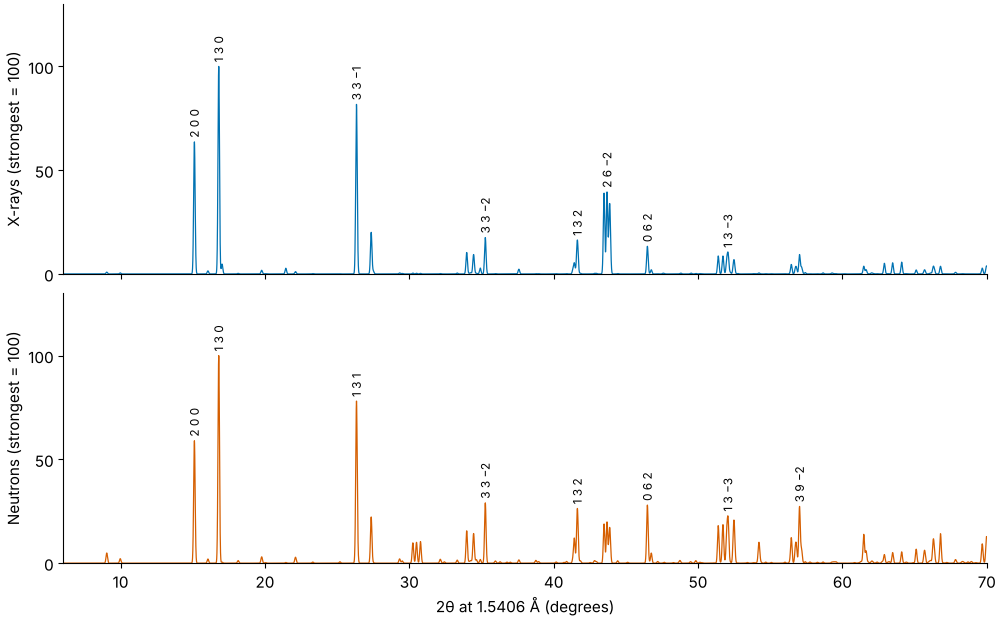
The calculated powder pattern of F1, for X-rays (top) and neutrons (bottom). Lines are given a full width of 0.12°, and some strong peaks are labelled, in the conventional cell of F1, by the reflection that adds the most at their top.

## Polymorph F1

DFT's static cell, in C2, has a = 12.973, b = 17.578 and c = 5.770 Å, with α = 90.0°, β = 116.3° and γ = 90.0°. The thermal strain comes from the learned potential's phonons in twelve strained cells. To first order it is the elastic compliance times Σ E·γ/V, where E is a mode's energy with its zero-point part, γ its Grüneisen tensor and V the volume. At 300 K that gives 0.73%, 0.78% and 0.62% along a, b and c. The cell then has a = 13.068, b = 17.715 and c = 5.806 Å, with α = 90.0°, β = 116.3° and γ = 90.0°, which is 2.2% larger in volume. The fractional coordinates are left as DFT's.

### Thermal motion

An atom of mass m has U = Σ E·e·e*/(m·ω²), averaged over the mesh's wave vectors and summed over the branches, where E is a mode's energy with its zero-point part and e the atom's part of its eigenvector. These come from the learned potential's harmonic phonons, on a mesh of 12×6×6. A finite mesh misses a little of the longest waves' motion. At 300 K the distinct sites have the following, in Å², with B = 8π²U for the mean.

| Element and Wyckoff letter | x | y | z | Least U | Middle | Greatest | Mean U | B |
| --- | --- | --- | --- | --- | --- | --- | --- | --- |
| Li b | 0.5000 | 0.1111 | 0.5000 | 0.0131 | 0.0145 | 0.0153 | 0.0143 | 1.13 |
| Li a | 0.5000 | 0.1104 | 0.0000 | 0.0112 | 0.0140 | 0.0162 | 0.0138 | 1.09 |
| Li c | 0.2437 | 0.9476 | 0.7518 | 0.0129 | 0.0151 | 0.0174 | 0.0151 | 1.19 |
| Li c | 0.7501 | 0.1134 | 0.2509 | 0.0150 | 0.0154 | 0.0194 | 0.0166 | 1.31 |
| Li c | 0.2581 | 0.7789 | 0.7593 | 0.0145 | 0.0158 | 0.0182 | 0.0162 | 1.28 |
| Li c | 0.2614 | 0.7794 | 0.2635 | 0.0135 | 0.0172 | 0.0178 | 0.0162 | 1.28 |
| Li b | 0.5000 | 0.7793 | 0.5000 | 0.0134 | 0.0138 | 0.0155 | 0.0142 | 1.12 |
| Li a | 0.5000 | 0.7806 | 0.0000 | 0.0119 | 0.0143 | 0.0152 | 0.0138 | 1.09 |
| Li c | 0.7454 | 0.1132 | 0.7393 | 0.0129 | 0.0151 | 0.0158 | 0.0146 | 1.15 |
| Li c | 0.7546 | 0.9486 | 0.7535 | 0.0149 | 0.0156 | 0.0183 | 0.0163 | 1.28 |
| Li b | 0.5000 | 0.4505 | 0.5000 | 0.0136 | 0.0148 | 0.0159 | 0.0147 | 1.16 |
| Li a | 0.5000 | 0.4503 | 0.0000 | 0.0113 | 0.0142 | 0.0174 | 0.0143 | 1.13 |
| Al a | 0.5000 | 0.9460 | 0.0000 | 0.0062 | 0.0072 | 0.0076 | 0.0070 | 0.55 |
| P c | 0.6183 | 0.0224 | 0.3636 | 0.0064 | 0.0070 | 0.0083 | 0.0072 | 0.57 |
| P c | 0.6228 | 0.2002 | 0.8632 | 0.0064 | 0.0071 | 0.0088 | 0.0074 | 0.59 |
| P c | 0.3822 | 0.8707 | 0.1330 | 0.0064 | 0.0069 | 0.0084 | 0.0072 | 0.57 |
| P c | 0.3891 | 0.6868 | 0.6460 | 0.0068 | 0.0071 | 0.0084 | 0.0074 | 0.59 |
| P c | 0.8884 | 0.0422 | 0.1294 | 0.0068 | 0.0071 | 0.0085 | 0.0075 | 0.59 |
| P c | 0.3772 | 0.3596 | 0.6152 | 0.0064 | 0.0071 | 0.0091 | 0.0075 | 0.60 |
| Sc a | 0.5000 | 0.2803 | 0.0000 | 0.0050 | 0.0068 | 0.0071 | 0.0063 | 0.50 |
| Cr a | 0.5000 | 0.6145 | 0.0000 | 0.0052 | 0.0060 | 0.0063 | 0.0058 | 0.46 |
| Fe b | 0.5000 | 0.6142 | 0.5000 | 0.0060 | 0.0072 | 0.0074 | 0.0068 | 0.54 |
| Ga b | 0.5000 | 0.2798 | 0.5000 | 0.0052 | 0.0084 | 0.0085 | 0.0074 | 0.58 |
| Ga b | 0.5000 | 0.9466 | 0.5000 | 0.0060 | 0.0079 | 0.0080 | 0.0073 | 0.58 |

| T (K) | Mean U of Li | Mean U of Al | Mean U of P | Mean U of Sc | Mean U of Cr | Mean U of Fe | Mean U of Ga |
| --- | --- | --- | --- | --- | --- | --- | --- |
| 0 | 0.0081 | 0.0026 | 0.0026 | 0.0019 | 0.0017 | 0.0019 | 0.0018 |
| 100 | 0.0089 | 0.0034 | 0.0034 | 0.0027 | 0.0025 | 0.0028 | 0.0029 |
| 200 | 0.0116 | 0.0050 | 0.0053 | 0.0044 | 0.0041 | 0.0048 | 0.0050 |
| 300 | 0.0153 | 0.0070 | 0.0074 | 0.0063 | 0.0058 | 0.0068 | 0.0073 |
| 400 | 0.0193 | 0.0091 | 0.0096 | 0.0083 | 0.0076 | 0.0090 | 0.0097 |
| 600 | 0.0278 | 0.0133 | 0.0142 | 0.0122 | 0.0112 | 0.0133 | 0.0144 |
| 900 | 0.0409 | 0.0198 | 0.0211 | 0.0182 | 0.0167 | 0.0199 | 0.0215 |

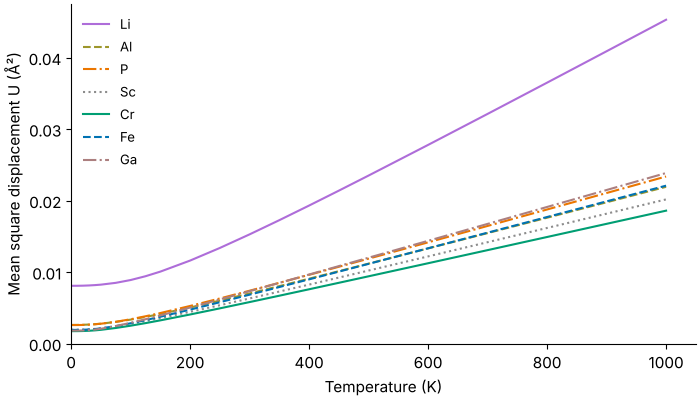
The harmonic mean square displacement along one direction in F1, averaged over directions and over each element's atoms. What remains at 0 K is zero-point motion.

### The strongest X-ray line, worked through

For 1 3 0, d = 5.2730 Å, so 2θ = 16.80° and sin θ/λ = 0.0948 per Å. Each element's sum is over its atoms in the calculated cell of 36, and holds their phases and thermal factors.

| Element | f (electrons) | Sum, real part | Imaginary part |
| --- | --- | --- | --- |
| Li | 2.26 | 3.448 | −5.359 |
| Al | 11.36 | −0.522 | 0.847 |
| P | 13.29 | −0.672 | 1.033 |
| Sc | 18.54 | −0.538 | 0.837 |
| Cr | 21.97 | −0.553 | 0.828 |
| Fe | 23.87 | −0.547 | 0.831 |
| Ga | 28.89 | −1.061 | 1.682 |

Adding f times each sum gives |F| = 134.8 electrons. The line's strength is |F|² times the number of equivalent reflections, 4, times the Lorentz and polarisation factor (1 + cos²2θ)/(sin²θ·cos θ) = 90.8. Neutrons have the same form without the factor 1 + cos²2θ.

### Lines

From 2θ = 3.1° to 70°, 84 distinct reflections reach 1% of the strongest for X-rays or for neutrons. Reflections that overlap are listed apart.

| h k l | d (Å) | 2θ (°) | Equivalents | X-ray F (electrons) | X-ray strength (strongest = 100) | Neutron F (fm) | Neutron strength (strongest = 100) |
| --- | --- | --- | --- | --- | --- | --- | --- |
| 1 1 0 | 9.7714 | 9.04 | 4 | 6.7 | 0.9 | 7.4 | 4.9 |
| 0 2 0 | 8.8575 | 9.98 | 2 | 7.9 | 0.5 | 7.7 | 2.2 |
| 2 0 0 | 5.8573 | 15.11 | 2 | 136.5 | 63.6 | 60.3 | 59.0 |
| 1 1 −1 | 5.5173 | 16.05 | 4 | 15.6 | 1.5 | 8.3 | 2.0 |
| 1 3 0 | 5.2730 | 16.80 | 4 | 134.8 | 100.0 | 61.6 | 100.0 |
| 0 0 1 | 5.2047 | 17.02 | 2 | 29.9 | 2.4 | 4.4 | 0.2 |
| 2 0 −1 | 5.1997 | 17.04 | 2 | 30.0 | 2.4 | 4.5 | 0.3 |
| 2 2 0 | 4.8857 | 18.14 | 4 | 7.7 | 0.3 | 7.4 | 1.2 |
| 0 2 1 | 4.4873 | 19.77 | 4 | 17.3 | 1.2 | 9.4 | 1.7 |
| 2 2 −1 | 4.4841 | 19.78 | 4 | 12.3 | 0.6 | 8.5 | 1.4 |
| 1 3 −1 | 4.1401 | 21.45 | 4 | 28.7 | 2.7 | 4.5 | 0.3 |
| 1 1 1 | 4.0184 | 22.10 | 4 | 12.2 | 0.5 | 9.4 | 1.4 |
| 3 1 −1 | 4.0138 | 22.13 | 4 | 14.9 | 0.7 | 10.1 | 1.6 |
| 1 3 1 | 3.3822 | 26.33 | 4 | 138.4 | 41.5 | 59.8 | 39.4 |
| 3 3 −1 | 3.3794 | 26.35 | 4 | 139.2 | 41.8 | 59.8 | 39.3 |
| 0 4 1 | 3.3729 | 26.40 | 4 | 12.9 | 0.4 | 10.2 | 1.1 |
| 2 4 −1 | 3.3716 | 26.41 | 4 | 12.2 | 0.3 | 11.3 | 1.4 |
| 3 3 0 | 3.2571 | 27.36 | 4 | 100.1 | 20.0 | 46.6 | 22.2 |
| 4 2 −1 | 3.0415 | 29.34 | 4 | 13.5 | 0.3 | 11.3 | 1.2 |
| 1 5 −1 | 3.0244 | 29.51 | 4 | 11.8 | 0.2 | 11.0 | 1.1 |
| 0 6 0 | 2.9525 | 30.25 | 2 | 23.1 | 0.4 | 48.1 | 9.8 |
| 4 0 0 | 2.9286 | 30.50 | 2 | 20.4 | 0.3 | 49.1 | 10.0 |
| 2 0 −2 | 2.9030 | 30.77 | 2 | 18.4 | 0.3 | 50.3 | 10.4 |
| 2 6 0 | 2.6365 | 33.98 | 4 | 90.8 | 10.3 | 47.8 | 15.6 |
| 0 0 2 | 2.6023 | 34.44 | 2 | 89.9 | 4.9 | 47.5 | 7.5 |
| 4 0 −2 | 2.5998 | 34.47 | 2 | 90.5 | 5.0 | 47.8 | 7.6 |
| 3 1 1 | 2.5880 | 34.63 | 4 | 15.0 | 0.3 | 12.5 | 1.0 |
| 0 6 1 | 2.5681 | 34.91 | 4 | 34.3 | 1.4 | 11.8 | 0.9 |
| 2 6 −1 | 2.5675 | 34.92 | 4 | 35.2 | 1.5 | 11.8 | 0.9 |
| 1 3 −2 | 2.5437 | 35.26 | 4 | 87.8 | 8.9 | 48.1 | 14.7 |
| 3 3 −2 | 2.5425 | 35.27 | 4 | 87.6 | 8.9 | 48.1 | 14.7 |
| 3 3 1 | 2.3919 | 37.57 | 4 | 34.4 | 1.2 | 12.0 | 0.8 |
| 5 3 −1 | 2.3899 | 37.61 | 4 | 34.7 | 1.2 | 12.1 | 0.8 |
| 2 6 1 | 2.1829 | 41.33 | 4 | 35.1 | 1.0 | 14.2 | 1.0 |
| 4 6 −1 | 2.1818 | 41.35 | 4 | 36.4 | 1.1 | 14.3 | 1.0 |
| 5 3 0 | 2.1778 | 41.43 | 4 | 77.4 | 4.9 | 49.5 | 11.7 |
| 1 3 2 | 2.1683 | 41.62 | 4 | 105.7 | 8.9 | 55.4 | 14.5 |
| 5 3 −2 | 2.1661 | 41.66 | 4 | 105.6 | 8.9 | 55.3 | 14.4 |
| 4 6 0 | 2.0793 | 43.49 | 4 | 231.6 | 38.9 | 65.8 | 18.9 |
| 2 6 −2 | 2.0700 | 43.69 | 4 | 233.9 | 39.3 | 67.0 | 19.4 |
| 2 0 2 | 2.0630 | 43.85 | 2 | 235.4 | 19.7 | 68.3 | 10.0 |
| 6 0 −2 | 2.0605 | 43.91 | 2 | 235.4 | 19.7 | 68.3 | 10.0 |
| 6 0 0 | 1.9524 | 46.47 | 2 | 60.4 | 1.1 | 35.1 | 2.4 |
| 0 6 2 | 1.9523 | 46.48 | 4 | 100.1 | 6.3 | 57.7 | 13.0 |
| 4 6 −2 | 1.9512 | 46.50 | 4 | 99.5 | 6.2 | 57.4 | 12.8 |
| 1 9 0 | 1.9411 | 46.76 | 4 | 57.1 | 2.0 | 35.5 | 4.8 |
| 1 9 1 | 1.7765 | 51.39 | 4 | 94.5 | 4.4 | 52.6 | 9.1 |
| 3 9 −1 | 1.7761 | 51.40 | 4 | 92.8 | 4.3 | 52.8 | 9.1 |
| 5 3 1 | 1.7665 | 51.71 | 4 | 97.3 | 4.6 | 54.9 | 9.8 |
| 7 3 −1 | 1.7653 | 51.74 | 4 | 96.7 | 4.6 | 55.0 | 9.8 |
| 3 9 0 | 1.7577 | 51.98 | 4 | 109.7 | 5.8 | 63.1 | 12.8 |
| 1 3 −3 | 1.7552 | 52.06 | 4 | 101.1 | 4.9 | 57.2 | 10.5 |
| 5 3 −3 | 1.7541 | 52.10 | 4 | 100.6 | 4.9 | 57.3 | 10.6 |
| 3 3 2 | 1.7430 | 52.45 | 4 | 93.5 | 4.2 | 62.6 | 12.4 |
| 7 3 −2 | 1.7411 | 52.52 | 4 | 93.4 | 4.1 | 62.6 | 12.4 |
| 2 6 2 | 1.6911 | 54.19 | 4 | 24.2 | 0.3 | 43.1 | 5.6 |
| 6 6 −2 | 1.6897 | 54.24 | 4 | 24.1 | 0.3 | 43.2 | 5.6 |
| 6 6 0 | 1.6286 | 56.46 | 4 | 106.6 | 4.6 | 65.8 | 12.2 |
| 4 0 2 | 1.6210 | 56.74 | 2 | 108.4 | 2.3 | 67.0 | 6.3 |
| 8 0 −2 | 1.6192 | 56.81 | 2 | 107.9 | 2.3 | 66.7 | 6.2 |
| 1 9 −2 | 1.6138 | 57.02 | 4 | 108.5 | 4.6 | 69.3 | 13.4 |
| 3 9 −2 | 1.6135 | 57.03 | 4 | 108.6 | 4.6 | 69.4 | 13.4 |
| 7 3 0 | 1.6101 | 57.16 | 4 | 89.1 | 3.1 | 49.1 | 6.7 |
| 5 9 0 | 1.5071 | 61.48 | 4 | 105.7 | 3.7 | 74.2 | 13.6 |
| 1 9 2 | 1.5039 | 61.62 | 4 | 57.1 | 1.1 | 35.4 | 3.1 |
| 5 9 −2 | 1.5032 | 61.65 | 4 | 57.3 | 1.1 | 35.5 | 3.1 |
| 0 12 0 | 1.4763 | 62.91 | 2 | 180.5 | 5.1 | 58.6 | 4.1 |
| 8 0 0 | 1.4643 | 63.48 | 2 | 185.6 | 5.3 | 63.5 | 4.8 |
| 4 0 −4 | 1.4515 | 64.10 | 2 | 194.1 | 5.7 | 68.3 | 5.4 |
| 2 12 0 | 1.4315 | 65.11 | 4 | 80.8 | 1.9 | 54.0 | 6.7 |
| 4 6 2 | 1.4209 | 65.65 | 4 | 50.7 | 0.7 | 34.5 | 2.7 |
| 8 6 −2 | 1.4197 | 65.72 | 4 | 51.1 | 0.7 | 34.8 | 2.7 |
| 2 0 −4 | 1.4093 | 66.27 | 2 | 83.5 | 1.0 | 56.2 | 3.5 |
| 5 3 2 | 1.4087 | 66.30 | 4 | 72.1 | 1.5 | 42.4 | 4.0 |
| 6 0 −4 | 1.4085 | 66.31 | 2 | 82.5 | 1.0 | 55.6 | 3.4 |
| 9 3 −2 | 1.4073 | 66.37 | 4 | 72.2 | 1.5 | 42.4 | 4.0 |
| 3 3 −4 | 1.3997 | 66.78 | 4 | 82.5 | 1.9 | 57.2 | 7.2 |
| 5 3 −4 | 1.3993 | 66.80 | 4 | 82.5 | 1.9 | 57.4 | 7.2 |
| 5 9 1 | 1.3485 | 69.67 | 4 | 75.4 | 1.4 | 48.5 | 4.9 |
| 7 9 −1 | 1.3480 | 69.70 | 4 | 76.9 | 1.5 | 48.4 | 4.9 |
| 2 12 1 | 1.3435 | 69.97 | 4 | 41.6 | 0.4 | 24.2 | 1.2 |
| 1 9 −3 | 1.3435 | 69.97 | 4 | 78.3 | 1.5 | 50.5 | 5.3 |
| 4 12 −1 | 1.3433 | 69.98 | 4 | 39.5 | 0.4 | 24.0 | 1.2 |
| 5 9 −3 | 1.3430 | 70.00 | 4 | 79.8 | 1.6 | 50.4 | 5.2 |

## Limits

Texture, absorption, anomalous scattering and diffuse scattering are left out. Each ordering is periodic, so lines that come only from its order would be weaker, broader or absent in a disordered sample. The neutron pattern is the nuclei's alone, with no magnetic lines. No separate long-range electric term is added to the phonons, so the splitting of longitudinal from transverse optical modes is missing at Γ and rough near it. Fluorescence from Fe would raise the background at this wavelength (copper Kα₁).
